# Local structure and the atoms' vibrations: KH2Pb2AuO4, polymorph F3

The nominal charges in KH2Pb2AuO4 are K +1, H +1, Pb +2, Au +1 and O -2.

The phonons here are calculated in the learned interatomic potential that was used for the structure search.

Total scattering and X-ray absorption fine structure see distances between atoms, blurred by vibration. Neighbours tend to move together, so the blur is less than their separate motions would give. For two atoms joined by the unit vector d, the mean square relative displacement is σ² = d·U₁·d + d·U₂·d − 2⟨(d·u₁)(d·u₂)⟩, where U is an atom's own mean square displacement and the last term is summed over all the phonons with their phases.

Polymorph F3's values are those of ordering F3-1 (P2_1, 40 atoms) alone. It stands for 100% of the weight at 300 K, which is its own and that of any other orderings that weren't calculated and are assigned to it. It is periodic, so disorder among the sites isn't included.

## Polymorph F3

The phonons are the learned potential's, from a supercell of 2720 atoms and a mesh of 14×8×4 wave vectors. Distances are those of its static structure, with no thermal expansion.

### Near contacts

Each row is a set of contacts that symmetry makes equal, in the first shell of its two elements. Two elements are listed if their shortest distance is within 1.25 times the larger of their nearest-neighbour distances. A shell ends at the widest gap in their distances that begins within 1.35 times the shortest. σ² is in Å². The last column is the share of the two atoms' separate motion at 300 K that their moving together removes.

| Pair | Length (Å) | In the primitive cell | σ² at 20 K | σ² at 100 K | σ² at 200 K | σ² at 300 K | σ² at 450 K | σ² at 600 K | Correlation |
| --- | --- | --- | --- | --- | --- | --- | --- | --- | --- |
| H–O | 0.977 | 2 | 0.0051 | 0.0051 | 0.0051 | 0.0051 | 0.0051 | 0.0051 | 92% |
| H–O | 0.977 | 2 | 0.0051 | 0.0051 | 0.0051 | 0.0051 | 0.0051 | 0.0051 | 90% |
| H–O | 0.978 | 2 | 0.0051 | 0.0051 | 0.0051 | 0.0051 | 0.0052 | 0.0052 | 93% |
| H–O | 0.982 | 2 | 0.0053 | 0.0053 | 0.0053 | 0.0053 | 0.0053 | 0.0053 | 93% |
| K–H | 2.531 | 2 | 0.0202 | 0.0211 | 0.0235 | 0.0264 | 0.0318 | 0.0381 | 59% |
| K–H | 2.593 | 2 | 0.0212 | 0.0223 | 0.0248 | 0.0280 | 0.0339 | 0.0409 | 52% |
| K–H | 2.642 | 2 | 0.0209 | 0.0224 | 0.0257 | 0.0297 | 0.0368 | 0.0447 | 54% |
| K–H | 2.646 | 2 | 0.0204 | 0.0222 | 0.0259 | 0.0303 | 0.0378 | 0.0461 | 49% |
| K–H | 2.763 | 2 | 0.0229 | 0.0250 | 0.0294 | 0.0346 | 0.0437 | 0.0538 | 41% |
| K–H | 2.860 | 2 | 0.0209 | 0.0264 | 0.0362 | 0.0468 | 0.0635 | 0.0810 | 25% |
| K–H | 2.882 | 2 | 0.0223 | 0.0278 | 0.0371 | 0.0472 | 0.0634 | 0.0805 | 23% |
| K–H | 2.979 | 2 | 0.0205 | 0.0249 | 0.0327 | 0.0412 | 0.0548 | 0.0692 | 24% |
| H–Au | 2.470 | 2 | 0.0119 | 0.0120 | 0.0124 | 0.0128 | 0.0140 | 0.0156 | 74% |
| H–Au | 2.477 | 2 | 0.0121 | 0.0123 | 0.0126 | 0.0132 | 0.0144 | 0.0160 | 73% |
| H–Au | 2.828 | 2 | 0.0164 | 0.0190 | 0.0240 | 0.0298 | 0.0391 | 0.0489 | 42% |
| H–Au | 3.093 | 2 | 0.0112 | 0.0146 | 0.0199 | 0.0255 | 0.0342 | 0.0432 | 48% |
| H–Au | 3.238 | 2 | 0.0114 | 0.0146 | 0.0198 | 0.0253 | 0.0338 | 0.0426 | 50% |
| H–Pb | 2.581 | 2 | 0.0145 | 0.0147 | 0.0153 | 0.0161 | 0.0180 | 0.0205 | 65% |
| H–Pb | 2.744 | 2 | 0.0142 | 0.0146 | 0.0155 | 0.0169 | 0.0196 | 0.0229 | 66% |
| K–O | 2.663 | 2 | 0.0068 | 0.0086 | 0.0132 | 0.0184 | 0.0267 | 0.0351 | 64% |
| K–O | 2.716 | 2 | 0.0070 | 0.0085 | 0.0126 | 0.0176 | 0.0254 | 0.0334 | 68% |
| K–O | 2.737 | 2 | 0.0072 | 0.0088 | 0.0133 | 0.0186 | 0.0270 | 0.0355 | 67% |
| K–O | 2.753 | 2 | 0.0081 | 0.0108 | 0.0172 | 0.0244 | 0.0356 | 0.0471 | 53% |
| K–O | 2.774 | 2 | 0.0084 | 0.0119 | 0.0195 | 0.0279 | 0.0409 | 0.0541 | 55% |
| K–O | 2.839 | 2 | 0.0088 | 0.0122 | 0.0200 | 0.0286 | 0.0419 | 0.0554 | 50% |
| K–O | 2.946 | 2 | 0.0093 | 0.0141 | 0.0238 | 0.0343 | 0.0505 | 0.0669 | 38% |
| K–O | 2.976 | 2 | 0.0110 | 0.0176 | 0.0304 | 0.0443 | 0.0654 | 0.0868 | 37% |
| K–O | 3.035 | 2 | 0.0101 | 0.0194 | 0.0346 | 0.0506 | 0.0750 | 0.0996 | 12% |
| Au–O | 1.999 | 2 | 0.0020 | 0.0020 | 0.0021 | 0.0024 | 0.0029 | 0.0036 | 94% |
| Au–O | 2.014 | 2 | 0.0021 | 0.0021 | 0.0022 | 0.0025 | 0.0031 | 0.0039 | 94% |
| Au–O | 2.023 | 2 | 0.0022 | 0.0022 | 0.0024 | 0.0027 | 0.0035 | 0.0043 | 94% |
| Au–O | 2.029 | 2 | 0.0023 | 0.0023 | 0.0024 | 0.0028 | 0.0035 | 0.0044 | 93% |
| Pb–O | 2.188 | 2 | 0.0028 | 0.0029 | 0.0034 | 0.0041 | 0.0055 | 0.0070 | 89% |
| Pb–O | 2.205 | 2 | 0.0029 | 0.0031 | 0.0037 | 0.0046 | 0.0062 | 0.0079 | 89% |
| Pb–O | 2.211 | 2 | 0.0029 | 0.0030 | 0.0035 | 0.0044 | 0.0059 | 0.0075 | 86% |
| Pb–O | 2.230 | 2 | 0.0030 | 0.0030 | 0.0035 | 0.0043 | 0.0058 | 0.0074 | 89% |
| Pb–O | 2.233 | 2 | 0.0030 | 0.0032 | 0.0039 | 0.0049 | 0.0066 | 0.0085 | 83% |
| Pb–O | 2.234 | 2 | 0.0031 | 0.0033 | 0.0040 | 0.0051 | 0.0070 | 0.0090 | 81% |
| Pb–O | 2.239 | 2 | 0.0030 | 0.0031 | 0.0037 | 0.0046 | 0.0061 | 0.0079 | 89% |
| Pb–O | 2.256 | 2 | 0.0032 | 0.0035 | 0.0043 | 0.0055 | 0.0075 | 0.0097 | 79% |
| Pb–O | 2.353 | 2 | 0.0039 | 0.0046 | 0.0065 | 0.0087 | 0.0124 | 0.0162 | 70% |
| Pb–O | 2.362 | 2 | 0.0043 | 0.0059 | 0.0089 | 0.0123 | 0.0178 | 0.0234 | 67% |
| Pb–O | 2.380 | 2 | 0.0047 | 0.0068 | 0.0107 | 0.0151 | 0.0219 | 0.0288 | 65% |
| Pb–O | 2.446 | 2 | 0.0047 | 0.0063 | 0.0097 | 0.0135 | 0.0196 | 0.0258 | 56% |
| Pb–O | 2.470 | 2 | 0.0047 | 0.0066 | 0.0102 | 0.0143 | 0.0207 | 0.0273 | 53% |
| Pb–O | 2.581 | 2 | 0.0049 | 0.0069 | 0.0108 | 0.0152 | 0.0221 | 0.0291 | 49% |
| Pb–O | 2.632 | 2 | 0.0059 | 0.0104 | 0.0176 | 0.0254 | 0.0374 | 0.0496 | 33% |
| Pb–O | 2.640 | 2 | 0.0063 | 0.0117 | 0.0204 | 0.0295 | 0.0435 | 0.0577 | 32% |

Where a shell is narrow, a measurement sees its thermal σ² and the static variance of its lengths added together. By kind, and split at any gap of over 0.2 Å, these are:

| Pair | Contacts in the primitive cell | Mean length (Å) | Static variance (Å²) | Thermal σ² at 20 K (Å²) | At 300 K | Range of lengths (Å) | Range of σ² at 300 K |
| --- | --- | --- | --- | --- | --- | --- | --- |
| H–O | 8 | 0.978 | 0.0000 | 0.0051 | 0.0052 | 0.977 to 0.982 | 0.0051 to 0.0053 |
| K–H | 16 | 2.737 | 0.0220 | 0.0212 | 0.0355 | 2.531 to 2.979 | 0.0264 to 0.0472 |
| H–Au from 2.47 Å | 4 | 2.474 | 0.0000 | 0.0120 | 0.0130 | 2.470 to 2.477 | 0.0128 to 0.0132 |
| H–Au from 2.83 Å | 2 | 2.828 | 0.0000 | 0.0164 | 0.0298 | 2.828 to 2.828 | 0.0298 to 0.0298 |
| H–Au from 3.09 Å | 4 | 3.165 | 0.0053 | 0.0113 | 0.0254 | 3.093 to 3.238 | 0.0253 to 0.0255 |
| H–Pb | 4 | 2.663 | 0.0066 | 0.0144 | 0.0165 | 2.581 to 2.744 | 0.0161 to 0.0169 |
| K–O | 18 | 2.827 | 0.0150 | 0.0085 | 0.0294 | 2.663 to 3.035 | 0.0176 to 0.0506 |
| Au–O | 8 | 2.016 | 0.0001 | 0.0022 | 0.0026 | 1.999 to 2.029 | 0.0024 to 0.0028 |
| Pb–O | 32 | 2.354 | 0.0232 | 0.0039 | 0.0107 | 2.188 to 2.640 | 0.0041 to 0.0295 |

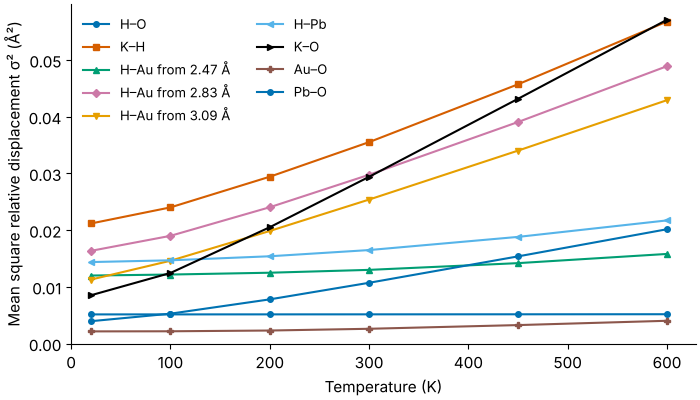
The mean σ² of each kind of near contact in F3. A stiff bond has a small value that rises slowly.

### Pair distribution

Every pair within 13.5 Å adds a Gaussian of variance σ² at its distance. With ρᵢⱼ(r) the pairs of two elements per Å and per atom, each counted from both of its atoms, ρ the atoms per Å³ and w an element's weight, G(r) = Σ wᵢ·wⱼ·ρᵢⱼ(r)/(⟨w⟩²·r) − 4πr·ρ. Here ρ = 1/16.090. For X-rays w is taken as the atomic number, and for neutrons it is the natural element's scattering length in pymatgen's table. That length is negative for H, whose pairs with the other elements give negative peaks. At 300 K, in 1/Å²:

| r (Å) | X-rays | neutrons |
| --- | --- | --- |
| 1.20 | −0.94 | −0.95 |
| 1.30 | −1.02 | −1.02 |
| 1.40 | −1.09 | −1.11 |
| 1.50 | −1.17 | −1.27 |
| 1.60 | −1.25 | −1.52 |
| 1.70 | −1.32 | −1.82 |
| 1.80 | −1.40 | −1.99 |
| 1.90 | −1.38 | −1.65 |
| 2.00 | −0.49 | 1.37 |
| 2.10 | −0.98 | 0.49 |
| 2.20 | −0.12 | 3.89 |
| 2.30 | −0.54 | 2.49 |
| 2.40 | −1.16 | 0.16 |
| 2.50 | −1.35 | −0.55 |
| 2.60 | −1.54 | −0.79 |
| 2.70 | −1.72 | −0.67 |
| 2.80 | −1.87 | −0.47 |
| 2.90 | −1.93 | −0.41 |
| 3.00 | −1.53 | −0.46 |
| 3.10 | −0.15 | −0.14 |
| 3.20 | 1.58 | 0.29 |
| 3.30 | 2.12 | 0.17 |
| 3.40 | 2.77 | 0.44 |
| 3.50 | 5.86 | 2.42 |
| 3.60 | 7.72 | 4.00 |
| 3.70 | 5.44 | 3.30 |
| 3.80 | 2.16 | 1.70 |
| 3.90 | 0.11 | 0.42 |
| 4.00 | −0.74 | −0.15 |
| 4.10 | −1.13 | −0.88 |
| 4.20 | −1.49 | −1.55 |
| 4.30 | −1.86 | −1.85 |
| 4.40 | −2.06 | −1.85 |
| 4.50 | −1.96 | −1.71 |
| 4.60 | −1.48 | −1.49 |
| 4.70 | −0.81 | −1.10 |
| 4.80 | −0.63 | −0.84 |
| 4.90 | −1.13 | −0.88 |
| 5.00 | −1.64 | −0.69 |
| 5.10 | −1.56 | 0.06 |
| 5.20 | −0.93 | 1.07 |
| 5.30 | −0.23 | 1.65 |
| 5.40 | −0.09 | 1.20 |
| 5.50 | −0.55 | 0.02 |
| 5.60 | −0.99 | −0.90 |
| 5.70 | −0.90 | −1.04 |
| 5.80 | −0.15 | −0.65 |
| 5.90 | 0.92 | −0.19 |
| 6.00 | 1.61 | 0.02 |
| 6.10 | 1.49 | −0.05 |
| 6.20 | 0.90 | −0.24 |
| 6.30 | 0.35 | −0.37 |
| 6.40 | −0.21 | −0.61 |
| 6.50 | −0.99 | −1.07 |
| 6.60 | −1.57 | −1.44 |
| 6.70 | −1.73 | −1.50 |
| 6.80 | −1.65 | −1.23 |
| 6.90 | −1.32 | −0.68 |
| 7.00 | −0.59 | 0.06 |
| 7.10 | 0.32 | 0.77 |
| 7.20 | 0.96 | 1.23 |
| 7.30 | 1.32 | 1.43 |
| 7.40 | 1.81 | 1.50 |
| 7.50 | 2.32 | 1.41 |
| 7.60 | 2.24 | 1.02 |
| 7.70 | 1.32 | 0.30 |
| 7.80 | −0.06 | −0.61 |
| 7.90 | −1.25 | −1.39 |
| 8.00 | −1.83 | −1.75 |

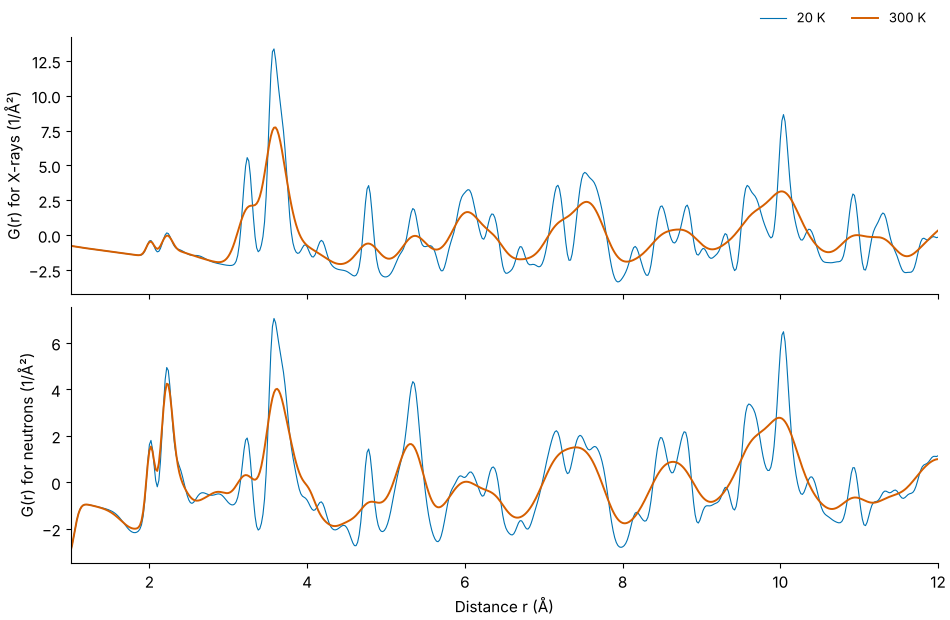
The reduced pair distribution function of F3 at 20 and 300 K, weighted for X-rays and for neutrons. The peaks' widths come from harmonic vibration alone, with no instrument's blur.

### Kinetic energies and isotopes

An atom's kinetic energy K is half of its share of every mode's energy, and its mean force constant is its mass times its mean square angular frequency. K exceeds the classical 3kT/2 by an amount that, when hot, goes as the force constant over the mass, so among one element's sites the stiffest draws the heavy isotopes most. Modes too soft to count elsewhere are given their classical energy here. For a nominal isotope one unit heavier than the element's mean mass m, whether or not it has one, ln β = (K/kT − 3/2)/(m + 1), to first order in the mass. For the first site below at 300 K that is (163.596/25.852 − 1.5)/(1.01 + 1) = 2404.48×10⁻³. Between two phases at equilibrium the difference of their 1000 ln β is the vibrational part of the fractionation, per thousand. In the heaviest elements the nucleus's size matters more.

| Element | Atoms | Nearest neighbour (Å) | K at 20 K (meV) | K at 300 K | K at 600 K | Force constant (N/m) | 1000 ln β at 300 K | At 600 K |
| --- | --- | --- | --- | --- | --- | --- | --- | --- |
| H | 2 | 0.982 | 161.846 | 163.596 | 175.599 | 255 | 2404.48 | 944.34 |
| H | 2 | 0.977 | 156.822 | 159.284 | 173.557 | 259 | 2321.41 | 924.67 |
| H | 2 | 0.978 | 161.429 | 163.440 | 176.289 | 263 | 2401.46 | 950.99 |
| H | 2 | 0.977 | 161.873 | 163.754 | 176.535 | 264 | 2407.51 | 953.36 |
| O | 2 | 2.205 | 32.445 | 48.056 | 82.403 | 125 | 21.11 | 5.51 |
| O | 2 | 2.029 | 36.029 | 50.241 | 83.618 | 157 | 26.08 | 6.90 |
| O | 2 | 0.977 | 30.182 | 50.599 | 85.787 | 318 | 26.90 | 9.37 |
| O | 2 | 0.978 | 36.318 | 54.475 | 87.986 | 375 | 35.72 | 11.87 |
| O | 2 | 2.188 | 33.041 | 48.326 | 82.547 | 129 | 21.73 | 5.68 |
| O | 2 | 2.023 | 37.083 | 50.860 | 83.961 | 166 | 27.49 | 7.29 |
| O | 2 | 0.977 | 32.324 | 51.166 | 86.061 | 324 | 28.19 | 9.68 |
| O | 2 | 0.982 | 37.130 | 54.427 | 87.886 | 366 | 35.61 | 11.75 |
| K | 2 | 2.593 | 9.298 | 39.689 | 78.022 | 29 | 0.88 | 0.23 |
| K | 2 | 2.531 | 10.957 | 40.017 | 78.189 | 40 | 1.20 | 0.31 |
| Au | 2 | 2.014 | 8.545 | 40.072 | 78.238 | 217 | 0.25 | 0.07 |
| Au | 2 | 1.999 | 8.519 | 40.096 | 78.253 | 222 | 0.26 | 0.07 |
| Pb | 2 | 2.234 | 8.304 | 39.664 | 78.009 | 150 | 0.16 | 0.04 |
| Pb | 2 | 2.205 | 8.335 | 39.680 | 78.017 | 153 | 0.17 | 0.04 |
| Pb | 2 | 2.230 | 8.444 | 39.687 | 78.021 | 154 | 0.17 | 0.04 |
| Pb | 2 | 2.188 | 8.579 | 39.745 | 78.051 | 164 | 0.18 | 0.05 |

## Limits

As a test, six supercells were drawn from the harmonic phonons' own distribution of displacements, with zero-point motion. This is the rms force that the harmonic constants miss in them, as a share of the whole, at the first of 100, 300 and 600 K where it passes 40%. The test's supercell is smaller than the phonons', and has harmonic constants of its own. A large share need not shift an element's mean frequency much.

| T (K) | All atoms of F3 | H | O | K | Au | Pb |
| --- | --- | --- | --- | --- | --- | --- |
| 100 | 45% | 47% | 45% | 30% | 16% | 24% |

The motion is harmonic, so the peaks are symmetric. These values have no error bar of their own. In F3 45% of the rms force at 100 K isn't harmonic, so its values at that temperature and above are rough. No separate long-range electric term is added to the phonons, so the splitting of longitudinal from transverse optical modes is missing at Γ and rough near it. A shell ends at the widest gap in its distances that begins within 1.35 times the shortest. For loose contacts a small change of structure can move that end far, so their counts and means can't be compared between polymorphs. The H–Au contacts stop at 3.238 Å, and the next is at 4.057 Å. The H–Pb contacts stop at 2.744 Å, and the next is at 3.329 Å. Hydrogen's ln β is rough, since it is first order in a mass that doubles.
